# Growing a film: the amorphous limit and substrates: Mn5Co3F26, polymorph F2

The nominal charges in Mn5Co3F26 are Mn +4, Co +2 and F -1.

Five copies of S1, of 102 atoms each, were melted in the learned potential at 2500 K, which is superheated and no melting point, and held there for 8 ps. Each liquid was relaxed as it stood, and also cooled from 1875 to 500 K at 43 K/ps and then relaxed.

To melt it, the crystal was expanded and heated in steps. The slowest element's mean square displacement in each step, as the median of the five, and then in each held liquid over its second half:
```
1200 K  0.16 Å²
1600 K  0.28 Å²
2000 K  2.84 Å²
2500 K  12.74 Å²
in the liquids: 22.6 15.9 19.1 16.5 13.1 Å²
```

Energies in meV/atom at 0 K. Strongest Bragg peak (S1 has 0.89; above 0.5 not counted as a glass). Share of the nominal anions bonded to another one.
```
melt  quench   E - E(S1)  V/V(S1)  Bragg peak  paired anions
   1  at once     +119.1     1.21        0.12           0.00
   2  at once     +131.2     1.17        0.16           0.03
   3  at once     +126.0     1.24        0.25           0.03
   4  at once     +120.6     1.21        0.13           0.03
   5  at once     +115.6     1.16        0.12           0.03
   1  cooled      +102.8     1.26        0.18           0.03
   2  cooled       +92.3     1.28        0.13           0.03
   3  cooled       +91.9     1.22        0.11           0.03
   4  cooled       +98.5     1.18        0.18           0.03
   5  cooled       +80.7     1.22        0.14           0.00
at once: 5 glasses, lowest +115.6, mean +122.5, standard deviation 6.1
cooled: 5 glasses, lowest +80.7, mean +93.2, standard deviation 8.4
```

The samples are small and were cooled in picoseconds, so a real amorphous film would lie lower, and the limit is an upper bound. The standard deviation is between melts, and leaves out the error of the potential. Only lattices were compared, with nothing calculated of the interface or of reactions at it. Matches in large cells often arise by chance.

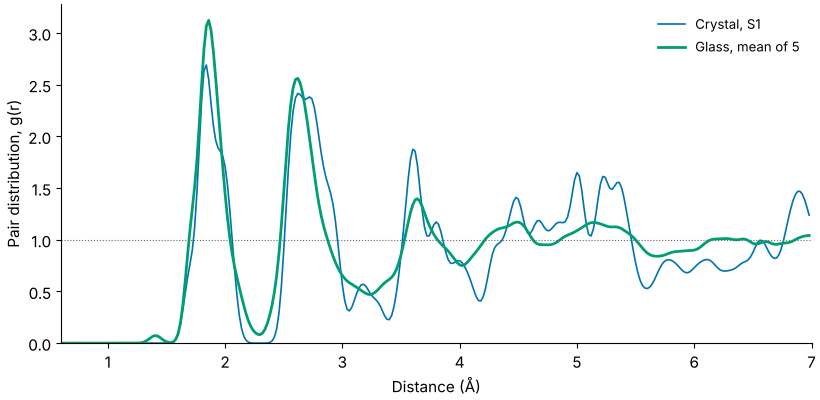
The pair distribution of all atoms in S1 and in the cooled glasses, broadened by 0.05 Å.

Each close polymorph's matches follow. Planes are indexed in the conventional cell on the first line, and a positive strain stretches the film.

```
F2: Cc, a b c 30.586 4.953 5.232, angles 90.0 90.6 90.0, from DFT, at this ordering's positions with shared sites taken as one
substrate  face        film plane  cells, film:substrate  area (Å²)  film's strains (%)
Pt         (1 1 1)     (0 0 1)                      1:11       73.5  -0.09 -2.86
Au         (1 1 1)     (2 0 -1)                     1:11       80.2  +1.45 -0.93
SiC        (0 0 0 1)   (1 1 0)                      1:10       81.8  +1.89 -0.90
AlN        (0 0 0 1)   (1 1 0)                      1:10       83.3  +2.80 -0.02
substrates that match: 4 of 29
```

```
F1: P-1, a b c 4.890 5.236 15.390, angles 93.1 99.0 90.0, from DFT, at this ordering's positions with shared sites taken as one
substrate  face        film plane  cells, film:substrate  area (Å²)  film's strains (%)
Al2O3      (0 1 -1 2)  (0 0 1)                       1:1       24.3  -2.26 -2.87
Pt         (1 1 1)     (0 1 0)                      1:11       73.5  +0.52 -1.61
Au         (1 1 1)     (0 1 1)                      1:11       80.2  +2.77 -2.36
substrates that match: 3 of 29
```

```
S55: P1, a b c 4.960 5.213 15.604, angles 86.2 81.3 89.8, from DFT
substrate  face        film plane  cells, film:substrate  area (Å²)  film's strains (%)
Au         (1 1 1)     (0 1 1)                      1:11       80.2  +1.46 -0.11
substrates that match: 1 of 29
```

```
S61: P1, a b c 4.987 5.308 15.253, angles 88.3 88.9 89.8, from DFT
substrate  face        film plane  cells, film:substrate  area (Å²)  film's strains (%)
LaAlO3     (0 1 -1 2)  (1 0 1)                       1:3       85.8  +2.03 -0.71
SiC        (0 0 0 1)   (1 0 0)                      1:10       81.8  +2.08 -0.94
CaF2       (1 1 0)     (1 0 0)                       1:4       82.9  +2.90 -0.50
AlN        (0 0 0 1)   (1 0 0)                      1:10       83.3  +2.99 -0.05
substrates that match: 4 of 29
```

```
F3: P1, a b c 4.911 5.258 16.436, angles 98.4 91.4 90.3, from DFT, at this ordering's positions with shared sites taken as one
substrate  face        film plane  cells, film:substrate  area (Å²)  film's strains (%)
SiC        (0 0 0 1)   (1 0 -1)                     1:11       90.0  +1.53 -0.04
Pt         (1 1 1)     (0 1 0)                      1:12       80.2  +1.80 -2.37
MgO        (1 1 1)     (1 0 0)                      1:11       83.5  +0.30 -2.64
AlN        (0 0 0 1)   (1 0 -1)                     1:11       91.6  +2.44 +0.86
substrates that match: 4 of 29
```

Those substrates' conventional cells, in Å, as relaxed in r²SCAN+rVV10:
```
Pt       Fm-3m     3.929 3.929 3.929
Au       Fm-3m     4.103 4.103 4.103
SiC      P6_3mc    3.074 3.074 10.063
AlN      P6_3mc    3.101 3.101 4.969
Al2O3    R-3c      4.750 4.750 12.962
LaAlO3   R-3c      5.351 5.351 13.075
CaF2     Fm-3m     5.413 5.413 5.413
MgO      Fm-3m     4.187 4.187 4.187
```
